# The vibrations of Sm4Au3Br11

The nominal charges in Sm4Au3Br11 are Sm +2, Au +1 and Br -1. These are the harmonic vibrations of its low states, in a learned interatomic potential.

## S1, at 0.0 meV/atom

Harmonic phonons, in a supercell of 72 atoms: the mean frequency is 3.15 THz and the highest 5.90 THz.
At the few wave vectors tested for instability, no mode lies below 0.3i THz.
The zero-point energy is 19.5 meV/atom. The vibrational free energy is -61.6 meV/atom at 300 K and -442.9 at 900 K, with entropies of 5.46 and 8.72 k per atom.

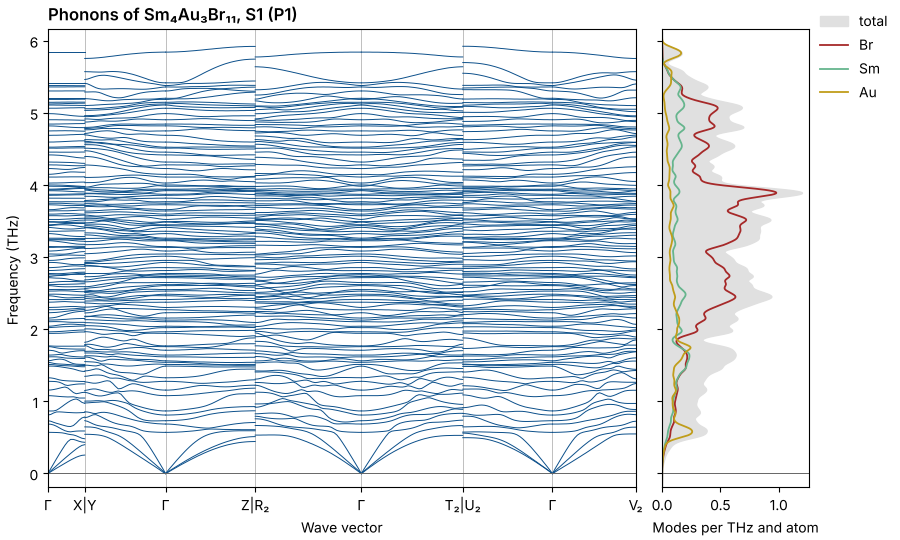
The phonon dispersion of S1, the lowest state, and its density of states by element, from finite displacements in a supercell of 576 atoms in the learned potential, with no splitting of longitudinal and transverse optical modes at Γ. No branch is imaginary. The top tenth of the frequency range, which ends near 5.9 THz, is 45% Au, 28% Br and 27% Sm by kinetic energy, and the lowest 15% of the modes are 35% Br, 34% Au and 31% Sm.

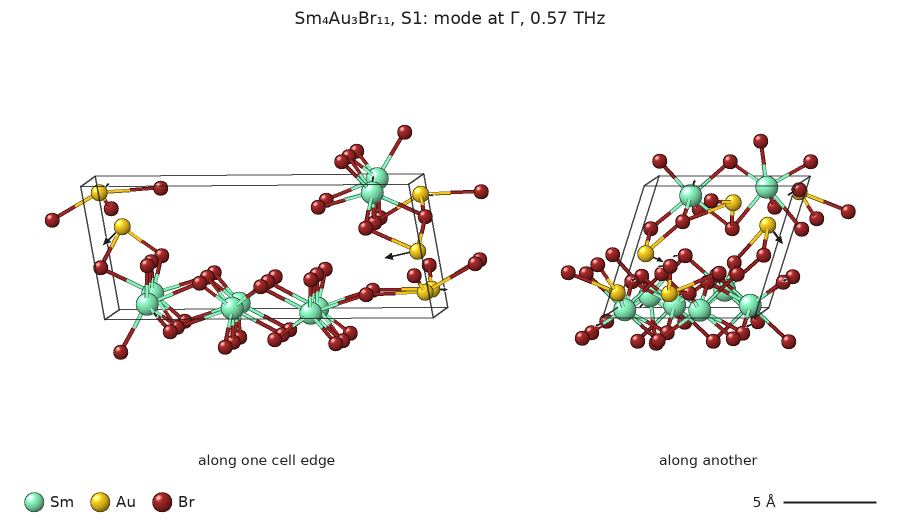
The lowest optical mode at Γ, in S1: 0.57 THz (19 cm⁻¹). By kinetic energy it is 85% Au. The arrows give the atoms' displacements, much enlarged and seen along two edges of the cell. Those under 15% of the largest are left out.

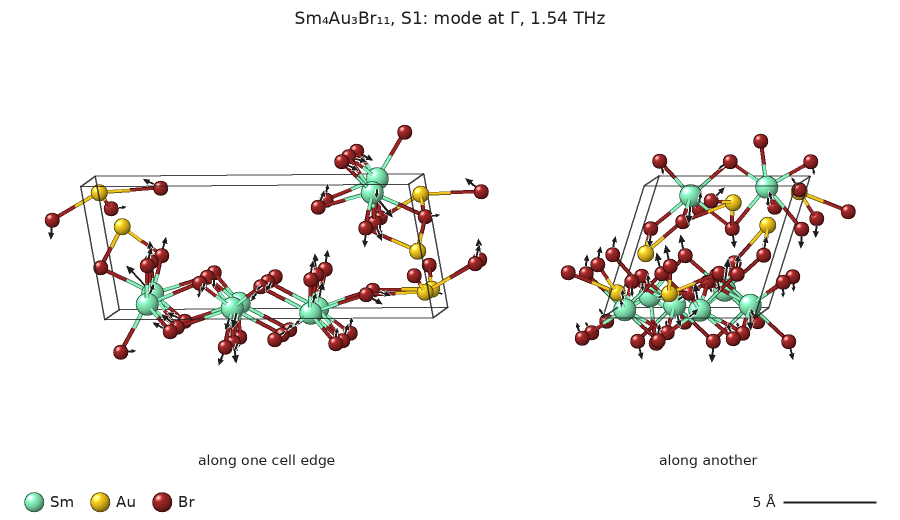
The mode at Γ in which Sm carries most of the motion, in S1: 1.54 THz (51 cm⁻¹). By kinetic energy it is 57% Sm and 41% Br. The arrows give the atoms' displacements, much enlarged and seen along two edges of the cell. Those under 15% of the largest are left out.

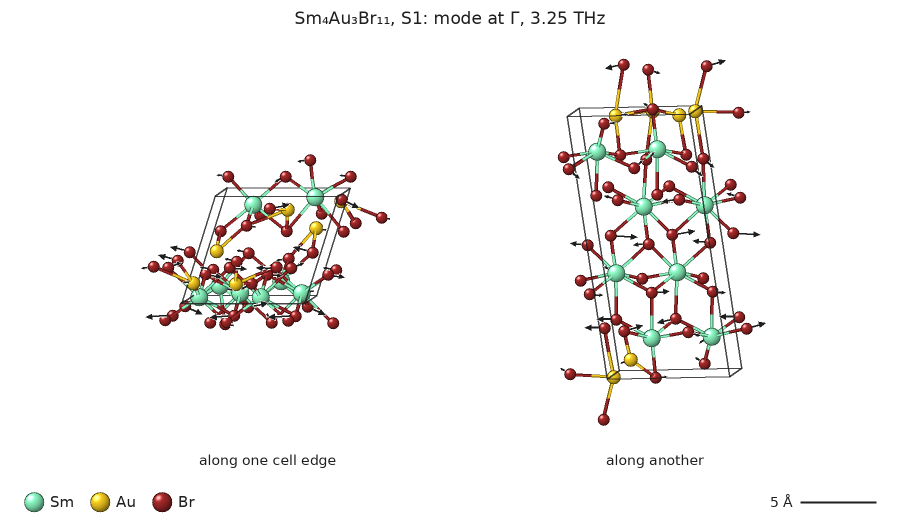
The mode at Γ in which Br carries most of the motion, in S1: 3.25 THz (108 cm⁻¹). By kinetic energy it is 89% Br. The arrows give the atoms' displacements, much enlarged and seen along two edges of the cell. Those under 15% of the largest are left out.

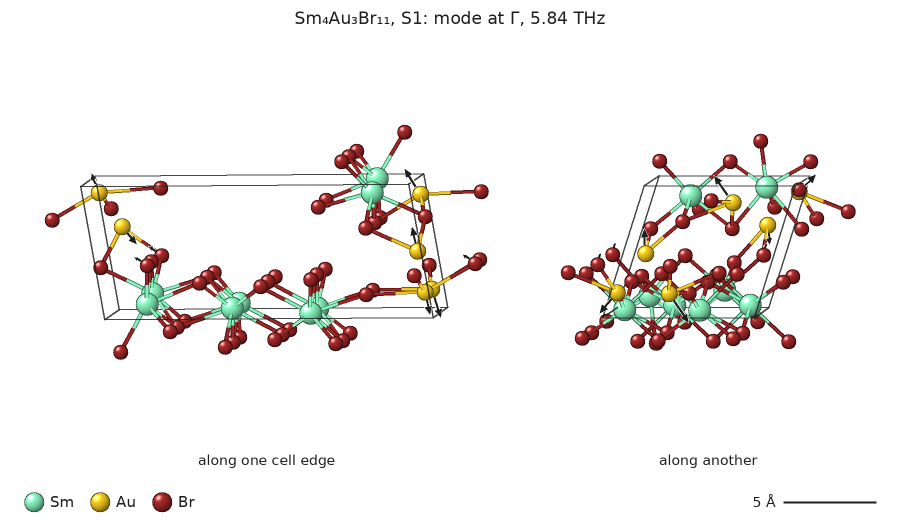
The highest mode at Γ, in S1: 5.84 THz (195 cm⁻¹). By kinetic energy it is 98% Au. The arrows give the atoms' displacements, much enlarged and seen along two edges of the cell. Those under 15% of the largest are left out.

## S2, at +0.2 meV/atom

Harmonic phonons, in a supercell of 72 atoms: the mean frequency is 3.15 THz and the highest 6.15 THz.
At the few wave vectors tested for instability, no mode lies below 0.3i THz.
The zero-point energy is 19.6 meV/atom. The vibrational free energy is -61.7 meV/atom at 300 K and -443.4 at 900 K, with entropies of 5.46 and 8.73 k per atom.

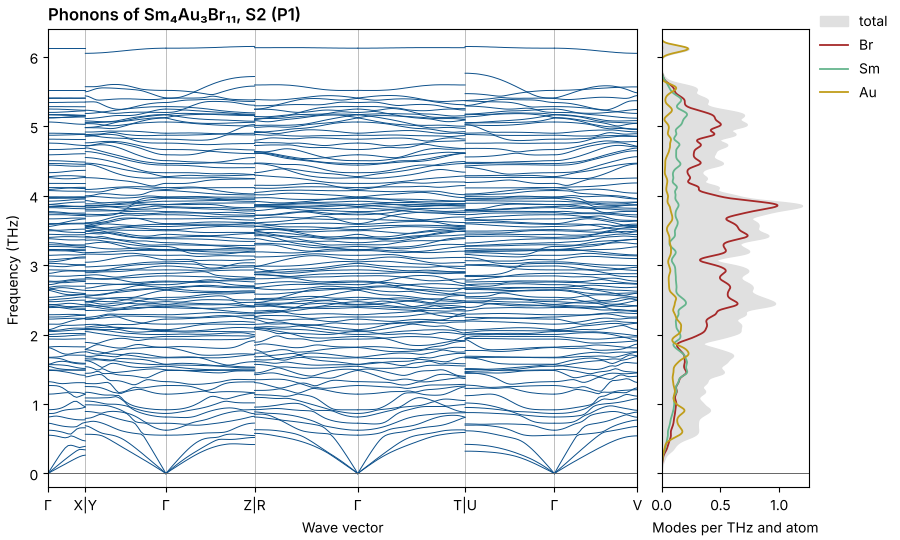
The phonon dispersion of S2, at +0.2 meV/atom, and its density of states by element, from finite displacements in a supercell of 576 atoms in the learned potential, with no splitting of longitudinal and transverse optical modes at Γ. No branch is imaginary. The top tenth of the frequency range, which ends near 6.2 THz, is 67% Au and 19% Br by kinetic energy, and the lowest 15% of the modes are 35% Br, 34% Au and 31% Sm.

## S3, at +4.1 meV/atom

Harmonic phonons, in a supercell of 72 atoms: the mean frequency is 3.16 THz and the highest 6.02 THz.
At the few wave vectors tested for instability, no mode lies below 0.3i THz.
The zero-point energy is 19.6 meV/atom. The vibrational free energy is -61.4 meV/atom at 300 K and -442.3 at 900 K, with entropies of 5.45 and 8.71 k per atom.

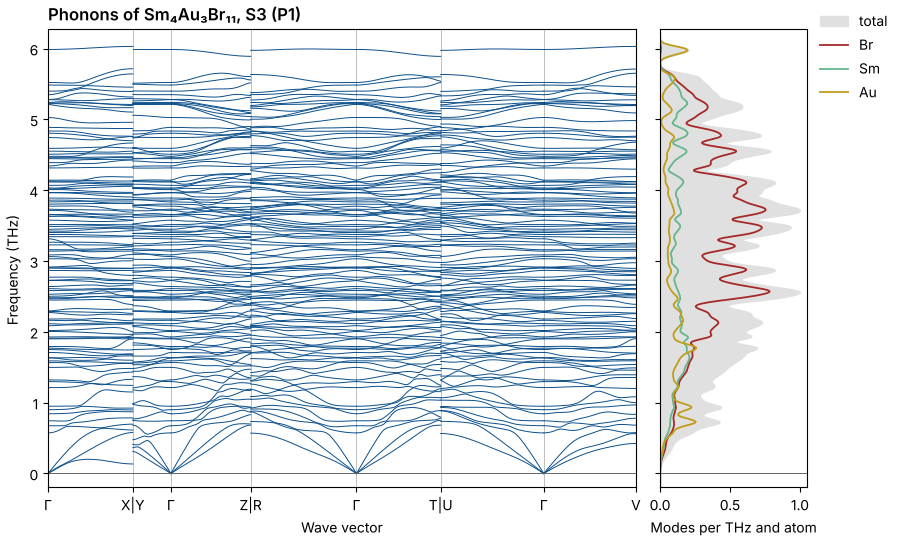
The phonon dispersion of S3, at +4.1 meV/atom, and its density of states by element, from finite displacements in a supercell of 288 atoms in the learned potential, with no splitting of longitudinal and transverse optical modes at Γ. No branch is imaginary. The top tenth of the frequency range, which ends near 6.0 THz, is 47% Au, 31% Br and 22% Sm by kinetic energy, and the lowest 15% of the modes are 35% Br, 35% Au and 30% Sm.
